# Infrared spectrum and reflectivity: Tl2GaRhF6, polymorph S1

The nominal charges in Tl2GaRhF6 are Tl +1, Ga +1, Rh +3 and F -1.

## The lines

A vibration absorbs infrared light if it moves charge. Its dipole p is the sum over the atoms of the Born charge times the mass-weighted eigenvector over the root of the mass. The modes are from r²SCAN+rVV10 and the Born charges from r²SCAN, both in our DFT code. A line's strength, averaged over directions, is 974.88 |p|² in km/mol of cells, with p in e/√amu. For the strongest, at 468 cm⁻¹ (Au), that is 974.88 × 1.10356 = 1075.8 km/mol, or 269.0 for each of the cell's 4 formula units.

| cm⁻¹ | µm | Symmetry | Strength (km/mol per formula unit) | Share of all (%) | Share along x, y, z (%) | Kinetic energy and motion |
| --- | --- | --- | --- | --- | --- | --- |
| 24.3 | 411.3 | Au | 4.10 | 0.1 | 3 23 74 | Tl 84% |
| 27.7 | 360.5 | Au | 3.62 | 0.1 | 34 40 26 | Tl 74% |
| 34.0 | 293.8 | Au | 0.973 | 0.0 | 18 29 53 | Tl 89% |
| 40.4 | 247.6 | Au | 2.53 | 0.1 | 12 82 6 | Tl 72% |
| 41.4 | 241.5 | Au | 3.29 | 0.1 | 0 35 65 | Tl 75% |
| 44.5 | 224.7 | Au | 4.67 | 0.2 | 55 13 32 | Tl 77% |
| 52.5 | 190.5 | Au | 19.8 | 0.7 | 4 35 61 | Tl 66% |
| 57.5 | 174.0 | Au | 7.56 | 0.3 | 25 73 2 | Tl 84% |
| 60.1 | 166.4 | Au | 4.40 | 0.2 | 4 96 0 | Tl 80% |
| 70.1 | 142.6 | Au | 63.2 | 2.2 | 85 15 0 | Tl 48%, F 30%, Ga 16% |
| 76.7 | 130.4 | Au | 5.95 | 0.2 | 26 71 3 | F 42%, Tl 32%, Ga 22% |
| 81.7 | 122.5 | Au | 43.8 | 1.5 | 7 2 90 | Tl 42%, F 35%, Ga 16% |
| 91.2 | 109.6 | Au | 19.9 | 0.7 | 67 4 29 | F 39%, Tl 32%, Ga 22% |
| 93.1 | 107.4 | Au | 20.3 | 0.7 | 0 24 76 | F 43%, Ga 28%, Tl 21% |
| 98.0 | 102.0 | Au | 15.2 | 0.5 | 21 40 39 | F 49%, Ga 25%, Tl 22% |
| 106.0 | 94.3 | Au | 48.2 | 1.7 | 41 59 0 | F 53%, Tl 23%, Ga 21% |
| 110.2 | 90.7 | Au | 20.8 | 0.7 | 86 9 6 | F 59%, Ga 31% |
| 118.2 | 84.6 | Au | 35.9 | 1.3 | 61 17 22 | F 51%, Ga 32% |
| 124.7 | 80.2 | Au | 22.9 | 0.8 | 87 13 0 | F 44%, Ga 37%, Tl 16% |
| 127.5 | 78.5 | Au | 8.21 | 0.3 | 90 7 2 | F 51%, Ga 32% |
| 140.5 | 71.2 | Au | 18.5 | 0.6 | 18 72 10 | F 56%, Rh 22%, Ga 15% |
| 155.4 | 64.4 | Au | 1.47 | 0.1 | 3 95 2 | Rh 48%, F 48% |
| 163.4 | 61.2 | Au | 4.28 | 0.1 | 0 88 11 | F 60%, Ga 27% |
| 166.2 | 60.2 | Au | 5.75 | 0.2 | 16 82 2 | F 76%, Rh 15% |
| 174.2 | 57.4 | Au | 7.57 | 0.3 | 6 8 86 | F 71%, Rh 15% |
| 177.0 | 56.5 | Au | 0.528 | 0.0 | 46 12 42 | F 65%, Rh 27% |
| 187.0 | 53.5 | Au | 18.3 | 0.6 | 91 9 0 | F 84% |
| 191.5 | 52.2 | Au | 6.82 | 0.2 | 22 76 1 | F 74% |
| 194.1 | 51.5 | Au | 24.4 | 0.9 | 10 24 66 | F 84% |
| 202.8 | 49.3 | Au | 11.3 | 0.4 | 80 14 6 | F 40%, Rh 34% |
| 208.9 | 47.9 | Au | 4.66 | 0.2 | 70 1 29 | F 93% |
| 210.5 | 47.5 | Au | 4.69 | 0.2 | 5 16 79 | F 57%, Rh 20%, Ga 18% |
| 217.6 | 46.0 | Au | 30.1 | 1.1 | 75 9 16 | F 44%, Rh 25%, Ga 17% |
| 224.5 | 44.5 | Au | 39.5 | 1.4 | 10 90 0 | F 62%, Ga 32% |
| 227.6 | 43.9 | Au | 71.5 | 2.5 | 64 25 11 | F 72% |
| 233.4 | 42.8 | Au | 7.07 | 0.2 | 38 49 14 | F 53%, Rh 27%, Ga 18% |
| 246.6 | 40.5 | Au | 135 | 4.7 | 1 74 25 | F 66%, Ga 26% |
| 248.8 | 40.2 | Au | 76.4 | 2.7 | 5 0 95 | F 69%, Ga 20% |
| 258.4 | 38.7 | Au | 168 | 5.9 | 10 5 84 | F 58%, Ga 26%, Rh 16% |
| 260.6 | 38.4 | Au | 50.0 | 1.8 | 28 3 69 | F 63%, Ga 32% |
| 264.5 | 37.8 | Au | 77.5 | 2.7 | 2 65 33 | F 67%, Ga 30% |
| 268.4 | 37.3 | Au | 22.2 | 0.8 | 15 0 85 | F 41%, Ga 30%, Rh 27% |
| 275.8 | 36.3 | Au | 82.6 | 2.9 | 5 74 22 | F 65%, Ga 31% |
| 283.8 | 35.2 | Au | 24.8 | 0.9 | 72 27 0 | F 67%, Ga 32% |
| 295.4 | 33.9 | Au | 48.0 | 1.7 | 99 0 1 | F 73%, Ga 23% |
| 304.6 | 32.8 | Au | 215 | 7.5 | 90 6 4 | F 66%, Ga 24% |
| 310.8 | 32.2 | Au | 19.0 | 0.7 | 52 1 47 | F 65%, Ga 23% |
| 360.9 | 27.7 | Au | 92.8 | 3.2 | 10 38 52 | F 72%, Ga 23% |
| 367.9 | 27.2 | Au | 75.1 | 2.6 | 9 89 3 | F 75% |
| 379.9 | 26.3 | Au | 53.6 | 1.9 | 47 22 31 | F 70% |
| 392.1 | 25.5 | Au | 2.69 | 0.1 | 8 34 57 | F 58%, Ga 30%; stretches Ga–F |
| 399.7 | 25.0 | Au | 33.1 | 1.2 | 1 70 29 | F 77%, Ga 22%; stretches Ga–F |
| 434.1 | 23.0 | Au | 128 | 4.5 | 32 33 35 | F 77%, Ga 22%; stretches Ga–F |
| 466.4 | 21.4 | Au | 47.4 | 1.7 | 10 89 1 | F 77%, Ga 22%; stretches Ga–F |
| 468.0 | 21.4 | Au | 269 | 9.4 | 0 19 80 | F 83%; stretches Ga–F |
| 476.8 | 21.0 | Au | 180 | 6.3 | 1 69 30 | F 73%, Ga 27%; stretches Ga–F |
| 494.8 | 20.2 | Au | 121 | 4.2 | 66 30 5 | F 84%; stretches Ga–F |
| 502.4 | 19.9 | Au | 61.8 | 2.2 | 13 9 78 | F 84%; stretches Ga–F |
| 512.9 | 19.5 | Au | 29.1 | 1.0 | 9 40 52 | F 87%; stretches Ga–F |
| 515.7 | 19.4 | Au | 37.0 | 1.3 | 39 9 53 | F 75%, Ga 24%; stretches Ga–F |
| 537.5 | 18.6 | Au | 34.6 | 1.2 | 7 92 1 | F 79%, Ga 20%; stretches Ga–F |
| 541.3 | 18.5 | Au | 140 | 4.9 | 94 4 1 | F 78%, Ga 21%; stretches Ga–F |
| 551.6 | 18.1 | Au | 22.2 | 0.8 | 4 93 4 | F 72%, Ga 28%; stretches Ga–F |

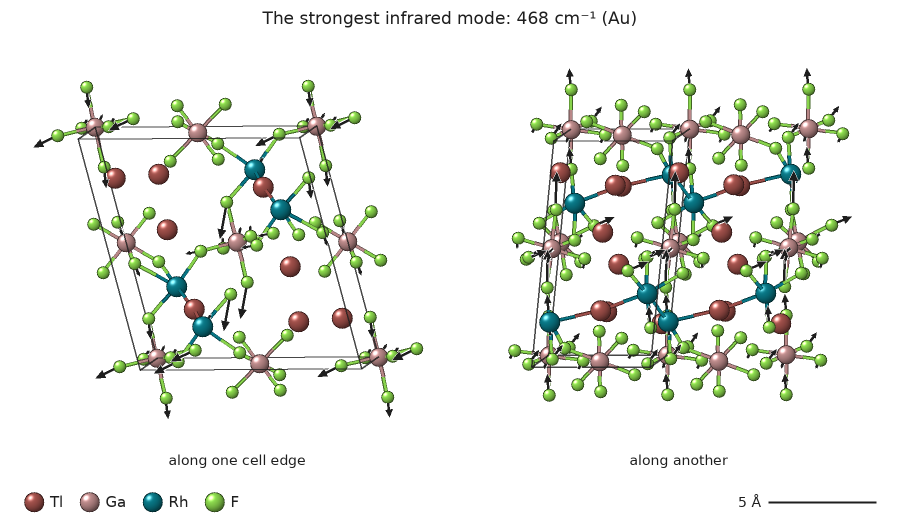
The strongest infrared mode of polymorph S1 of Tl2GaRhF6, at 468 cm⁻¹ (Au). Its kinetic energy and motion: F 83%; stretches Ga–F. The arrows give the atoms' displacements, much enlarged and seen along two edges of the cell. Those under 15% of the largest are left out.

## The spectrum

A line's oscillator tensor is S(αβ) = 4π(e²/4πε₀) p(α) p(β)/V, with e²/4πε₀ = 14.400 eV Å and V = 616.19 Å³, times 521.47² to put it in cm⁻². With ε∞, from the permittivity's run, in the last row:

| cm⁻¹ | S xx | yy | zz | yz | xz | xy |
| --- | --- | --- | --- | --- | --- | --- |
| 24.3 | 34 | 315 | 995 | -560 | -183 | 103 |
| 27.7 | 407 | 470 | 310 | -382 | -355 | 437 |
| 34.0 | 58 | 93 | 168 | -125 | -98 | 73 |
| 40.4 | 100 | 676 | 51 | 187 | -72 | -260 |
| 41.4 | 4 | 376 | 699 | 513 | -51 | -37 |
| 44.5 | 837 | 202 | 489 | -315 | -640 | 412 |
| 52.5 | 282 | 2247 | 3950 | -2979 | 1056 | -796 |
| 57.5 | 613 | 1811 | 52 | -306 | 178 | -1054 |
| 60.1 | 58 | 1382 | 1 | 31 | 6 | 284 |
| 70.1 | 17654 | 3048 | 1 | -42 | 101 | -7335 |
| 76.7 | 504 | 1384 | 62 | -293 | 177 | -835 |
| 81.7 | 1074 | 296 | 12973 | 1958 | 3733 | 563 |
| 91.2 | 4364 | 282 | 1879 | -728 | -2864 | 1109 |
| 93.1 | 0 | 1594 | 5062 | 2841 | -4 | -2 |
| 98.0 | 1021 | 2010 | 1947 | 1978 | 1410 | 1433 |
| 106.0 | 6457 | 9319 | 10 | 312 | 260 | 7757 |
| 110.2 | 5825 | 593 | 381 | 475 | -1490 | -1858 |
| 118.2 | 7223 | 1981 | 2552 | -2249 | -4294 | 3783 |
| 124.7 | 6509 | 972 | 24 | 153 | 395 | 2516 |
| 127.5 | 2426 | 197 | 65 | -113 | 398 | -691 |
| 140.5 | 1117 | 4332 | 609 | -1625 | -825 | 2200 |
| 155.4 | 16 | 458 | 9 | -66 | -12 | 85 |
| 163.4 | 6 | 1236 | 161 | -446 | -31 | 86 |
| 166.2 | 307 | 1543 | 34 | 229 | -102 | -688 |
| 174.2 | 145 | 200 | 2135 | -654 | -557 | 170 |
| 177.0 | 80 | 21 | 73 | -39 | 76 | -41 |
| 187.0 | 5465 | 513 | 12 | 77 | 252 | 1674 |
| 191.5 | 499 | 1706 | 31 | -230 | -124 | 923 |
| 194.1 | 794 | 1946 | 5266 | -3202 | 2045 | -1243 |
| 202.8 | 2951 | 510 | 240 | -350 | 841 | -1227 |
| 208.9 | 1061 | 22 | 443 | -98 | -686 | 151 |
| 210.5 | 78 | 241 | 1217 | -542 | 308 | -137 |
| 217.6 | 7365 | 915 | 1599 | -1209 | 3431 | -2596 |
| 224.5 | 1294 | 11634 | 7 | -293 | 98 | -3880 |
| 227.6 | 14903 | 5921 | 2605 | -3928 | 6231 | -9394 |
| 233.4 | 870 | 1129 | 316 | 598 | -525 | -991 |
| 246.6 | 233 | 32751 | 11212 | -19162 | -1615 | 2761 |
| 248.8 | 1269 | 3 | 23766 | -270 | -5492 | 62 |
| 258.4 | 5699 | 2888 | 46353 | -11570 | -16253 | 4057 |
| 260.6 | 4599 | 434 | 11357 | -2220 | 7228 | -1412 |
| 264.5 | 591 | 16449 | 8366 | 11731 | -2223 | -3118 |
| 268.4 | 1091 | 6 | 6161 | 189 | 2593 | 80 |
| 275.8 | 1316 | 19925 | 5818 | 10767 | -2767 | -5120 |
| 283.8 | 5868 | 2220 | 37 | -287 | -467 | 3609 |
| 295.4 | 15547 | 78 | 98 | -88 | 1235 | -1102 |
| 304.6 | 63487 | 4232 | 2834 | -3463 | -13414 | 16391 |
| 310.8 | 3224 | 49 | 2938 | 378 | -3078 | -396 |
| 360.9 | 3090 | 11571 | 15754 | -13501 | 6977 | -5979 |
| 367.9 | 2169 | 21791 | 645 | -3748 | -1183 | 6876 |
| 379.9 | 8227 | 3925 | 5422 | 4613 | 6679 | 5683 |
| 392.1 | 72 | 304 | 506 | -392 | 191 | -148 |
| 399.7 | 121 | 7543 | 3172 | -4891 | -619 | 955 |
| 434.1 | 13463 | 13635 | 14739 | -14176 | -14086 | 13549 |
| 466.4 | 1559 | 13884 | 82 | -1066 | -357 | 4652 |
| 468.0 | 338 | 16883 | 70904 | 34599 | -4899 | -2390 |
| 476.8 | 562 | 40596 | 17757 | 26849 | -3159 | -4776 |
| 494.8 | 26032 | 11682 | 1882 | -4689 | 7000 | -17439 |
| 502.4 | 2635 | 1732 | 15875 | 5243 | 6467 | 2136 |
| 512.9 | 816 | 3787 | 4931 | 4321 | -2006 | -1758 |
| 515.7 | 4687 | 1064 | 6376 | 2604 | 5467 | 2233 |
| 537.5 | 756 | 10460 | 125 | -1144 | -307 | 2811 |
| 541.3 | 43344 | 2006 | 560 | 1060 | 4925 | 9324 |
| 551.6 | 264 | 6734 | 265 | -1336 | -265 | 1334 |
| ε∞ | 5.707 | 3.614 | 3.542 | -0.244 | -0.036 | 0.194 |

Each line is a damped oscillator, which adds S/(ω₀² − ω² − iγω) to ε∞. A harmonic calculation gives no γ, so for drawing and tabulating the curves it is set to 3 cm⁻¹ plus 2% of ω₀, which is a setting and not a result. The peaks' heights rest on that, and their areas don't. With the complex index N = √ε, the reflectivity at normal incidence is |(N − 1)/(N + 1)|² and the absorption coefficient is 4πω Im N, with ω in cm⁻¹. Where a line is strong enough for its longitudinal frequency to lie well above it compared with the damping, the real part of the permittivity along its polarisation is negative over much of the range between the two, so light of that polarisation is strongly reflected there (a reststrahlen band), with a peak reflectivity that depends on the assumed damping. The permittivity has off-diagonal entries, which mix the polarisations, so these curves from its diagonal are approximate.

| cm⁻¹ | ε xx (real, imaginary) | ε yy (real, imaginary) | ε zz (real, imaginary) | Reflectivity along x, y, z (%) | Mean absorption (cm⁻¹) |
| --- | --- | --- | --- | --- | --- |
| 8 | 16.39, 0.08 | 12.83, 0.11 | 14.37, 0.17 | 36.5 31.8 33.9 | 1.60 |
| 16 | 16.93, 0.22 | 13.70, 0.37 | 15.86, 0.67 | 37.1 33.0 35.9 | 10.8 |
| 24 | 18.48, 1.39 | 15.24, 4.79 | 16.50, 12.37 | 38.8 36.5 43.0 | 222 |
| 32 | 16.42, 1.23 | 11.94, 1.79 | 11.62, 2.15 | 36.6 30.7 30.4 | 97.1 |
| 40 | 19.15, 1.99 | 14.77, 6.77 | 15.68, 4.64 | 39.6 37.3 36.9 | 279 |
| 48 | 17.61, 2.22 | 14.58, 3.28 | 15.42, 4.51 | 38.1 34.9 36.5 | 253 |
| 56 | 22.18, 3.82 | 11.50, 9.46 | 3.07, 5.31 | 42.6 37.3 24.9 | 691 |
| 64 | 31.06, 7.30 | 6.73, 3.70 | 10.02, 1.40 | 49.1 23.6 27.3 | 419 |
| 72 | -13.44, 33.50 | 3.55, 7.12 | 15.61, 2.44 | 69.3 30.3 35.9 | 2041 |
| 80 | 4.08, 5.88 | 5.25, 2.90 | 25.83, 23.83 | 26.5 19.2 53.2 | 1344 |
| 88 | 11.66, 5.52 | 9.42, 2.06 | 3.16, 8.00 | 33.0 26.6 32.9 | 1021 |
| 96 | 8.67, 5.15 | 9.99, 5.51 | -3.31, 8.95 | 28.8 30.9 49.8 | 1696 |
| 104 | 16.42, 10.46 | 13.03, 11.91 | -0.10, 1.97 | 41.5 40.9 21.1 | 1643 |
| 112 | 2.97, 11.53 | 0.03, 4.31 | 3.21, 1.75 | 40.6 28.6 11.4 | 1899 |
| 120 | 1.71, 11.95 | 2.16, 3.46 | 1.58, 3.18 | 42.7 17.9 17.4 | 2135 |
| 128 | -3.81, 8.54 | 3.53, 1.76 | 3.48, 0.71 | 51.3 12.2 9.6 | 1721 |
| 136 | 1.28, 1.89 | 6.51, 2.09 | 4.85, 0.57 | 10.3 20.5 14.3 | 708 |
| 144 | 2.74, 1.25 | 2.61, 2.49 | 4.99, 0.58 | 8.4 13.3 14.7 | 726 |
| 152 | 4.72, 0.59 | 5.02, 0.94 | 5.90, 0.33 | 13.9 15.1 17.4 | 262 |
| 160 | 6.09, 0.52 | 6.23, 1.38 | 6.73, 0.43 | 18.0 19.0 19.7 | 311 |
| 168 | 7.03, 0.73 | 4.81, 1.87 | 7.56, 0.77 | 20.6 16.0 21.9 | 490 |
| 176 | 8.30, 0.93 | 6.03, 0.78 | 6.74, 1.88 | 23.7 18.0 20.8 | 500 |
| 184 | 10.22, 2.97 | 7.46, 1.01 | 8.01, 0.90 | 28.6 21.8 23.0 | 618 |
| 192 | 7.02, 2.77 | 7.46, 2.90 | 9.45, 3.33 | 22.6 23.6 27.7 | 1263 |
| 200 | 8.87, 2.41 | 7.09, 1.34 | 6.98, 1.67 | 25.8 21.1 21.2 | 807 |
| 208 | 8.92, 2.65 | 8.66, 1.27 | 8.76, 1.75 | 26.1 24.6 25.1 | 826 |
| 216 | 10.76, 5.48 | 11.07, 2.57 | 9.45, 2.04 | 31.8 29.7 26.6 | 1378 |
| 224 | 9.70, 6.99 | 11.05, 9.65 | 10.90, 2.19 | 32.6 37.2 29.2 | 2568 |
| 232 | 2.38, 4.90 | 6.04, 4.89 | 12.27, 2.74 | 23.9 25.1 31.6 | 2485 |
| 240 | 5.35, 1.66 | 11.45, 5.76 | 17.56, 5.31 | 17.0 33.0 39.1 | 1818 |
| 248 | 7.53, 2.06 | 1.04, 16.19 | 15.21, 20.72 | 22.8 49.1 49.4 | 5628 |
| 256 | 9.19, 3.92 | 2.74, 5.76 | 11.99, 23.91 | 27.9 26.7 51.8 | 5038 |
| 264 | 6.06, 3.50 | 3.09, 10.03 | -10.18, 17.11 | 22.0 37.6 65.2 | 7175 |
| 272 | 8.02, 2.23 | 2.36, 7.33 | -7.71, 6.82 | 24.0 32.0 66.5 | 5724 |
| 280 | 10.30, 3.26 | -3.56, 5.75 | -5.47, 3.21 | 29.0 50.8 69.5 | 6104 |
| 288 | 11.45, 4.76 | -1.46, 2.03 | -2.38, 1.41 | 32.0 41.6 62.3 | 4464 |
| 296 | 12.61, 11.36 | 0.69, 1.20 | -0.36, 1.11 | 40.1 7.9 26.0 | 3646 |
| 304 | 5.31, 24.39 | 1.44, 2.05 | 0.71, 1.87 | 53.9 11.0 12.6 | 5944 |
| 312 | -7.30, 7.91 | 1.41, 0.85 | 0.29, 1.67 | 63.4 3.4 15.0 | 5474 |
| 320 | -2.72, 2.41 | 2.37, 0.50 | 1.02, 0.66 | 54.8 5.0 2.3 | 3023 |
| 328 | -0.09, 1.17 | 3.15, 0.45 | 1.90, 0.47 | 19.3 8.0 3.1 | 1497 |
| 336 | 1.46, 0.74 | 3.91, 0.50 | 2.66, 0.46 | 2.9 11.0 6.1 | 800 |
| 344 | 2.55, 0.59 | 4.83, 0.73 | 3.48, 0.62 | 5.9 14.3 9.5 | 745 |
| 352 | 3.50, 0.67 | 6.18, 1.55 | 4.59, 1.34 | 9.7 19.1 14.4 | 1177 |
| 360 | 4.02, 1.39 | 6.63, 5.05 | 3.88, 4.50 | 12.7 26.1 22.1 | 3438 |
| 368 | 3.89, 1.42 | 2.23, 7.13 | 1.59, 2.04 | 12.4 31.6 10.8 | 4131 |
| 376 | 4.36, 1.79 | 0.81, 2.84 | 2.72, 1.60 | 14.6 18.1 9.6 | 3026 |
| 384 | 2.90, 1.55 | 1.50, 1.65 | 2.23, 1.36 | 9.9 8.4 7.5 | 2385 |
| 392 | 3.53, 0.58 | 2.77, 1.33 | 3.01, 0.92 | 9.7 8.7 8.3 | 1325 |
| 400 | 4.11, 0.40 | 2.60, 2.22 | 3.22, 1.19 | 11.6 12.0 9.7 | 1781 |
| 408 | 4.60, 0.35 | 2.59, 0.99 | 3.56, 0.69 | 13.3 7.0 9.9 | 964 |
| 416 | 5.11, 0.43 | 3.54, 0.75 | 4.38, 0.69 | 15.0 9.9 12.8 | 796 |
| 424 | 5.75, 0.83 | 4.53, 1.10 | 5.35, 1.16 | 17.2 13.8 16.4 | 1205 |
| 432 | 5.69, 2.52 | 4.81, 2.84 | 5.65, 3.11 | 19.4 18.2 20.4 | 3204 |
| 440 | 3.77, 1.50 | 3.29, 1.94 | 4.07, 2.21 | 12.2 12.2 14.9 | 2621 |
| 448 | 4.42, 0.62 | 4.58, 1.35 | 5.67, 1.76 | 12.9 14.4 18.0 | 1547 |
| 456 | 5.03, 0.49 | 6.24, 2.14 | 7.90, 3.15 | 14.8 20.0 24.8 | 2062 |
| 464 | 5.49, 0.68 | 7.32, 5.76 | 9.22, 9.50 | 16.4 28.3 36.0 | 4979 |
| 472 | 5.75, 0.75 | 3.60, 7.98 | -1.38, 10.80 | 17.2 32.5 46.3 | 8379 |
| 480 | 6.39, 1.00 | -1.59, 6.84 | -3.03, 5.29 | 19.1 41.8 48.2 | 8863 |
| 488 | 7.26, 2.27 | -0.60, 3.12 | -1.04, 2.50 | 22.4 29.6 34.1 | 6463 |
| 496 | 4.82, 4.44 | -0.36, 2.99 | 0.55, 2.64 | 22.6 27.0 18.4 | 6779 |
| 504 | 3.77, 2.18 | -0.07, 1.71 | -0.26, 3.41 | 14.1 19.8 27.5 | 5991 |
| 512 | 4.55, 1.63 | 0.59, 1.46 | -0.45, 2.60 | 14.8 10.6 27.0 | 4978 |
| 520 | 4.78, 1.44 | 0.86, 1.02 | -0.95, 1.57 | 15.1 5.4 36.0 | 4338 |
| 528 | 5.83, 1.65 | 1.62, 1.01 | -0.27, 0.71 | 18.3 4.5 27.9 | 3179 |
| 536 | 6.54, 3.98 | 1.72, 1.93 | 0.30, 0.47 | 23.8 10.0 8.6 | 3954 |
| 544 | 1.93, 5.23 | 0.89, 1.57 | 0.63, 0.36 | 25.9 9.4 2.4 | 5123 |
| 552 | 1.42, 1.86 | 0.75, 1.35 | 0.90, 0.26 | 9.9 8.6 0.5 | 3350 |
| 560 | 2.30, 0.80 | 0.73, 0.63 | 1.13, 0.19 | 5.5 3.2 0.3 | 1617 |
| 568 | 2.89, 0.44 | 1.11, 0.32 | 1.33, 0.14 | 7.0 0.6 0.6 | 812 |
| 576 | 3.29, 0.28 | 1.39, 0.20 | 1.50, 0.12 | 8.4 0.8 1.1 | 512 |
| 584 | 3.56, 0.20 | 1.60, 0.15 | 1.64, 0.10 | 9.5 1.4 1.6 | 367 |
| 592 | 3.77, 0.15 | 1.76, 0.12 | 1.76, 0.08 | 10.3 2.0 2.0 | 283 |
| 600 | 3.93, 0.12 | 1.89, 0.09 | 1.87, 0.07 | 10.9 2.5 2.4 | 229 |
| 608 | 4.07, 0.10 | 2.00, 0.08 | 1.96, 0.06 | 11.4 3.0 2.8 | 191 |
| 616 | 4.18, 0.08 | 2.10, 0.07 | 2.04, 0.06 | 11.8 3.4 3.1 | 163 |
| 624 | 4.28, 0.07 | 2.19, 0.06 | 2.12, 0.05 | 12.1 3.7 3.4 | 142 |
| 632 | 4.36, 0.06 | 2.26, 0.05 | 2.19, 0.05 | 12.4 4.1 3.7 | 125 |
| 640 | 4.43, 0.05 | 2.33, 0.05 | 2.25, 0.04 | 12.7 4.3 4.0 | 112 |
| 648 | 4.50, 0.05 | 2.39, 0.04 | 2.30, 0.04 | 12.9 4.6 4.2 | 101 |

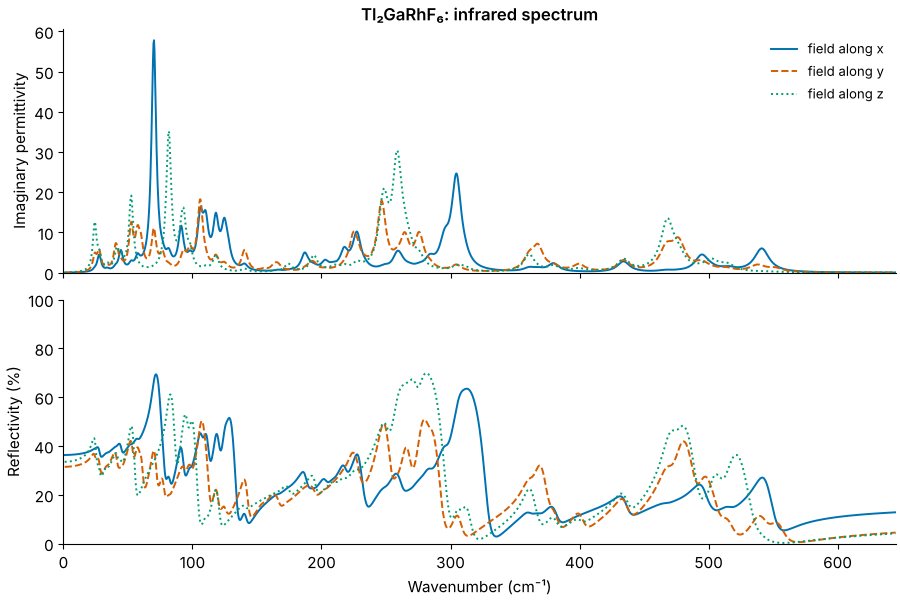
The imaginary permittivity (top) and the reflectivity at normal incidence (bottom) of polymorph S1 of Tl2GaRhF6, for light polarised along each Cartesian axis. Each line has an assumed width of 3 cm⁻¹ plus 2% of its frequency.

Without damping, the widest bands of negative permittivity are 311–329 cm⁻¹ along x; 477–489 cm⁻¹ along y; 276–295 cm⁻¹ along z.

## Error bars

The whole strength is 2857 ± 4 km/mol per formula unit. Worked out again, it changes by 3.3 with the Born charges raised by the program's estimate of their error.

The error bars are numerical, and rounded up. They leave out the functional's own error, which is usually the larger, and all effects of temperature.

## Limits

Widths are assumed. Overtones, combinations, free carriers and the shifts that a powder's grains cause are left out.
